# Raman spectra of a single crystal: Zr2Ti2Mn3Fe2Sn3F44, polymorph F1

The nominal charges in Zr2Ti2Mn3Fe2Sn3F44 are Zr +4, Ti +4, Mn +4, Fe +2, Sn +4 and F -1.

## Ordering F1-6 (P1)

It stands for 79% of the polymorph at 300 K. Its modes are its own, so what follows isn't averaged with other orderings.

The modes are from r²SCAN+rVV10 with a Hubbard U of 3.79 eV on Fe and 5.39 eV on Mn, and the response to a field from HSE06, in our DFT code. The log of the vibrations tells of the spins and the U.

A single crystal shows a mode's Raman tensor entry by entry. With the laser polarised along i and the analyser along j, a line's area goes as the square of the entry ij, summed over a degenerate mode's partners, times (ν₀ − ν)⁴ (n + 1)/ν, as in a powder. The tensors are those calculated for the Raman spectrum, in the Cartesian axes of the relaxed cell, and are printed in its log.

The largest area is that of the mode at 596 cm⁻¹ (A) in the geometry zz, where the squared entry is 4.6927 Å⁴/amu. With that as 100, at 532 nm and 300 K, the areas are:

| cm⁻¹ | Symmetry | xx | yy | zz | yz | xz | xy |
| --- | --- | --- | --- | --- | --- | --- | --- |
| 41.4 | A | 10.9 | 0.8 | 7.9 | 0.1 | 34.7 | 0.1 |
| 51.6 | A | 0.0 | 0.4 | 0.3 | 1.9 | 0.1 | 1.1 |
| 54.0 | A | 2.7 | 0.0 | 0.1 | 0.9 | 0.4 | 0.4 |
| 58.4 | A | 0.4 | 0.1 | 0.1 | 1.7 | 2.0 | 0.6 |
| 62.7 | A | 0.0 | 1.8 | 0.2 | 6.5 | 3.7 | 0.0 |
| 64.5 | A | 0.3 | 0.7 | 0.9 | 1.1 | 0.2 | 0.0 |
| 66.4 | A | 1.5 | 0.1 | 1.3 | 0.0 | 0.6 | 0.3 |
| 68.7 | A | 0.4 | 0.2 | 0.1 | 0.5 | 0.1 | 0.4 |
| 75.9 | A | 1.9 | 0.4 | 0.2 | 0.0 | 1.4 | 0.0 |
| 76.6 | A | 0.4 | 0.1 | 1.3 | 0.2 | 1.7 | 0.2 |
| 78.1 | A | 0.2 | 1.9 | 0.5 | 0.5 | 1.3 | 0.2 |
| 82.6 | A | 0.9 | 0.3 | 0.4 | 0.4 | 0.5 | 0.1 |
| 90.1 | A | 0.4 | 1.5 | 0.8 | 0.1 | 1.9 | 0.7 |
| 90.9 | A | 0.0 | 0.1 | 0.0 | 0.2 | 1.6 | 0.2 |
| 93.1 | A | 0.3 | 0.1 | 0.2 | 0.0 | 0.5 | 2.1 |
| 97.4 | A | 0.0 | 0.3 | 0.3 | 0.1 | 0.4 | 0.0 |
| 102.8 | A | 0.1 | 0.3 | 0.1 | 0.1 | 0.4 | 0.2 |
| 107.8 | A | 5.2 | 0.3 | 1.8 | 0.7 | 0.6 | 0.2 |
| 108.7 | A | 0.2 | 4.0 | 4.3 | 1.6 | 0.7 | 0.5 |
| 113.7 | A | 0.0 | 0.0 | 0.4 | 0.0 | 0.1 | 0.1 |
| 116.5 | A | 2.0 | 0.4 | 1.3 | 0.3 | 0.0 | 1.0 |
| 118.0 | A | 0.5 | 3.9 | 0.5 | 0.3 | 1.5 | 0.4 |
| 122.0 | A | 1.7 | 0.3 | 0.5 | 0.1 | 0.0 | 0.0 |
| 123.1 | A | 0.4 | 0.1 | 0.5 | 0.1 | 0.5 | 0.1 |
| 125.7 | A | 0.2 | 0.0 | 1.0 | 0.9 | 0.2 | 0.0 |
| 131.9 | A | 0.8 | 0.9 | 9.9 | 0.6 | 1.0 | 0.7 |
| 134.3 | A | 1.2 | 5.3 | 7.6 | 1.0 | 0.7 | 1.2 |
| 136.6 | A | 0.0 | 0.4 | 0.0 | 3.0 | 0.1 | 0.5 |
| 137.6 | A | 1.1 | 0.0 | 0.2 | 0.0 | 1.2 | 0.0 |
| 138.5 | A | 0.0 | 0.2 | 0.0 | 0.0 | 0.0 | 0.2 |
| 144.8 | A | 0.1 | 0.5 | 0.5 | 0.8 | 0.0 | 0.0 |
| 148.7 | A | 1.7 | 0.1 | 0.6 | 0.0 | 0.1 | 0.0 |
| 149.2 | A | 0.2 | 1.0 | 1.7 | 0.7 | 0.1 | 1.0 |
| 152.3 | A | 2.5 | 0.0 | 0.2 | 0.1 | 0.0 | 0.2 |
| 153.3 | A | 0.1 | 0.3 | 0.8 | 0.3 | 0.9 | 0.0 |
| 154.5 | A | 0.4 | 0.5 | 1.1 | 1.7 | 0.5 | 0.0 |
| 156.6 | A | 0.1 | 7.7 | 2.6 | 0.0 | 0.0 | 0.0 |
| 158.9 | A | 0.6 | 0.2 | 0.0 | 0.0 | 0.1 | 0.0 |
| 164.0 | A | 1.7 | 0.5 | 0.0 | 0.0 | 0.4 | 0.3 |
| 165.2 | A | 0.1 | 0.6 | 0.9 | 0.2 | 0.1 | 0.4 |
| 167.0 | A | 1.8 | 0.0 | 0.5 | 0.1 | 0.1 | 1.5 |
| 170.1 | A | 1.4 | 0.8 | 0.2 | 0.3 | 0.1 | 0.0 |
| 173.3 | A | 1.4 | 0.6 | 2.4 | 0.0 | 0.6 | 0.2 |
| 174.2 | A | 0.1 | 3.0 | 1.4 | 0.5 | 1.3 | 0.0 |
| 178.3 | A | 1.7 | 0.0 | 0.0 | 1.8 | 0.0 | 0.1 |
| 179.2 | A | 0.4 | 1.2 | 0.2 | 0.1 | 1.6 | 0.0 |
| 180.0 | A | 0.2 | 0.0 | 0.0 | 5.6 | 0.6 | 0.9 |
| 185.3 | A | 0.4 | 0.1 | 0.6 | 0.1 | 0.5 | 0.1 |
| 187.2 | A | 0.0 | 0.1 | 2.0 | 0.2 | 0.1 | 0.9 |
| 188.7 | A | 0.8 | 0.5 | 0.3 | 0.2 | 5.3 | 0.0 |
| 191.0 | A | 1.5 | 1.6 | 1.6 | 0.7 | 3.9 | 0.7 |
| 191.9 | A | 0.3 | 3.5 | 0.1 | 0.0 | 0.1 | 0.1 |
| 192.6 | A | 0.8 | 2.2 | 1.0 | 0.0 | 0.3 | 0.0 |
| 193.6 | A | 3.5 | 0.0 | 0.0 | 1.3 | 0.1 | 0.2 |
| 195.8 | A | 0.2 | 2.5 | 0.0 | 0.3 | 1.7 | 0.0 |
| 200.5 | A | 0.0 | 0.1 | 1.2 | 0.0 | 0.0 | 0.0 |
| 203.0 | A | 1.0 | 0.0 | 3.0 | 0.0 | 2.2 | 0.7 |
| 204.1 | A | 0.3 | 1.2 | 0.8 | 1.5 | 2.4 | 0.0 |
| 205.7 | A | 2.5 | 0.8 | 0.5 | 2.2 | 3.3 | 1.0 |
| 206.8 | A | 0.1 | 0.3 | 0.6 | 1.2 | 1.9 | 0.0 |
| 208.3 | A | 0.3 | 0.2 | 0.1 | 0.8 | 0.1 | 0.9 |
| 210.8 | A | 0.6 | 0.0 | 0.2 | 0.0 | 1.1 | 0.2 |
| 214.2 | A | 0.4 | 0.5 | 1.1 | 0.2 | 0.0 | 0.6 |
| 216.1 | A | 0.9 | 0.0 | 0.6 | 0.5 | 1.1 | 2.9 |
| 218.6 | A | 0.1 | 2.8 | 0.5 | 0.5 | 0.8 | 0.0 |
| 220.3 | A | 0.0 | 0.0 | 0.3 | 0.5 | 0.7 | 3.3 |
| 222.4 | A | 2.0 | 0.0 | 0.1 | 0.4 | 0.9 | 2.1 |
| 226.6 | A | 0.4 | 2.3 | 4.2 | 5.2 | 0.0 | 0.2 |
| 228.9 | A | 0.0 | 1.0 | 0.4 | 0.2 | 2.0 | 0.0 |
| 232.8 | A | 0.0 | 0.1 | 0.9 | 12.0 | 1.7 | 0.2 |
| 235.5 | A | 0.0 | 0.2 | 0.5 | 0.0 | 0.5 | 0.4 |
| 236.2 | A | 1.2 | 0.4 | 0.3 | 5.3 | 1.4 | 1.8 |
| 237.6 | A | 0.0 | 0.5 | 1.3 | 0.4 | 1.5 | 0.1 |
| 240.8 | A | 0.0 | 0.0 | 2.2 | 0.4 | 0.1 | 1.1 |
| 243.8 | A | 0.2 | 1.4 | 0.0 | 0.6 | 16.8 | 0.6 |
| 245.8 | A | 0.7 | 1.7 | 3.1 | 7.3 | 0.1 | 0.2 |
| 247.5 | A | 0.8 | 0.1 | 0.4 | 0.5 | 1.5 | 0.0 |
| 248.8 | A | 0.0 | 1.1 | 0.0 | 0.5 | 17.0 | 1.1 |
| 251.8 | A | 0.7 | 0.2 | 0.2 | 8.2 | 1.3 | 1.2 |
| 252.1 | A | 1.4 | 0.0 | 0.0 | 0.4 | 0.3 | 0.9 |
| 253.5 | A | 0.4 | 0.5 | 0.0 | 2.5 | 0.0 | 8.4 |
| 260.1 | A | 0.1 | 0.1 | 0.3 | 0.1 | 2.6 | 0.2 |
| 261.1 | A | 0.5 | 0.0 | 0.0 | 1.1 | 1.0 | 0.0 |
| 262.8 | A | 0.2 | 0.2 | 1.7 | 0.2 | 2.1 | 0.2 |
| 264.1 | A | 0.1 | 0.1 | 0.0 | 0.8 | 0.5 | 0.3 |
| 265.7 | A | 0.0 | 0.0 | 4.0 | 6.1 | 1.1 | 0.0 |
| 268.1 | A | 0.7 | 0.1 | 0.7 | 0.7 | 0.0 | 0.4 |
| 270.6 | A | 0.1 | 0.1 | 1.2 | 4.5 | 0.0 | 0.0 |
| 273.1 | A | 2.4 | 1.2 | 0.1 | 0.0 | 2.7 | 0.0 |
| 277.2 | A | 1.5 | 0.2 | 11.1 | 6.1 | 8.1 | 1.6 |
| 278.8 | A | 0.1 | 0.4 | 1.1 | 2.6 | 4.1 | 0.0 |
| 281.0 | A | 0.1 | 0.4 | 0.4 | 0.9 | 0.0 | 0.4 |
| 283.9 | A | 1.4 | 2.9 | 23.3 | 3.2 | 0.0 | 0.0 |
| 287.3 | A | 1.2 | 1.8 | 0.0 | 4.6 | 0.0 | 0.0 |
| 290.1 | A | 6.6 | 0.2 | 8.5 | 0.0 | 0.7 | 0.7 |
| 290.9 | A | 0.0 | 0.4 | 3.8 | 0.1 | 0.2 | 1.1 |
| 299.7 | A | 0.1 | 0.1 | 1.4 | 0.1 | 1.8 | 1.1 |
| 301.5 | A | 0.4 | 0.2 | 1.0 | 0.6 | 0.1 | 2.3 |
| 303.2 | A | 0.0 | 0.0 | 0.3 | 0.1 | 0.7 | 0.1 |
| 307.8 | A | 9.2 | 5.5 | 14.7 | 0.2 | 0.8 | 0.1 |
| 312.4 | A | 0.9 | 0.7 | 0.0 | 0.1 | 0.0 | 0.1 |
| 314.1 | A | 0.1 | 0.1 | 11.3 | 0.7 | 0.4 | 0.1 |
| 319.3 | A | 1.8 | 7.6 | 0.0 | 0.4 | 1.0 | 2.2 |
| 324.7 | A | 0.0 | 0.0 | 0.4 | 0.1 | 0.0 | 0.0 |
| 326.6 | A | 0.0 | 0.0 | 5.1 | 1.4 | 0.3 | 0.8 |
| 334.7 | A | 4.3 | 1.3 | 9.6 | 0.1 | 0.4 | 0.1 |
| 339.2 | A | 0.9 | 1.0 | 5.5 | 0.0 | 0.1 | 0.1 |
| 342.9 | A | 0.0 | 0.3 | 1.4 | 1.6 | 0.0 | 0.0 |
| 345.6 | A | 0.7 | 0.4 | 0.2 | 0.3 | 0.0 | 0.4 |
| 356.1 | A | 0.0 | 0.1 | 0.3 | 2.8 | 0.0 | 0.3 |
| 358.3 | A | 1.9 | 0.6 | 0.4 | 0.6 | 0.0 | 0.1 |
| 365.3 | A | 0.9 | 19.3 | 4.6 | 1.0 | 0.1 | 0.1 |
| 371.4 | A | 1.9 | 1.2 | 1.3 | 0.1 | 1.0 | 2.2 |
| 375.1 | A | 2.9 | 1.0 | 0.0 | 0.0 | 0.2 | 0.1 |
| 379.5 | A | 0.0 | 0.2 | 3.2 | 0.0 | 0.0 | 0.0 |
| 389.9 | A | 4.3 | 0.0 | 0.2 | 0.6 | 0.0 | 0.1 |
| 393.2 | A | 0.0 | 0.0 | 0.8 | 0.2 | 1.0 | 0.1 |
| 396.8 | A | 0.6 | 0.1 | 0.1 | 0.5 | 0.3 | 0.1 |
| 401.3 | A | 0.5 | 1.5 | 0.1 | 0.1 | 0.0 | 0.1 |
| 402.6 | A | 1.5 | 8.6 | 1.4 | 0.0 | 0.2 | 0.0 |
| 405.2 | A | 0.0 | 0.8 | 0.2 | 0.2 | 0.1 | 0.0 |
| 410.7 | A | 0.1 | 0.2 | 0.4 | 0.0 | 0.2 | 0.6 |
| 414.9 | A | 0.0 | 0.1 | 0.6 | 0.6 | 0.3 | 0.1 |
| 420.9 | A | 0.1 | 3.8 | 1.0 | 3.0 | 0.1 | 0.1 |
| 430.4 | A | 0.7 | 6.2 | 0.3 | 0.1 | 0.0 | 1.1 |
| 440.0 | A | 0.2 | 0.1 | 0.0 | 0.1 | 1.0 | 0.2 |
| 452.1 | A | 0.0 | 0.0 | 1.2 | 0.4 | 0.3 | 0.0 |
| 462.2 | A | 0.9 | 0.8 | 0.1 | 0.0 | 0.9 | 0.2 |
| 465.6 | A | 7.4 | 2.1 | 5.7 | 0.0 | 0.1 | 0.1 |
| 470.9 | A | 0.2 | 1.1 | 13.9 | 1.0 | 0.4 | 0.0 |
| 479.9 | A | 2.6 | 1.2 | 15.4 | 0.0 | 0.0 | 0.0 |
| 482.6 | A | 0.0 | 0.0 | 0.6 | 0.2 | 0.8 | 0.0 |
| 487.9 | A | 0.1 | 5.4 | 0.9 | 1.0 | 0.7 | 0.2 |
| 491.6 | A | 5.8 | 4.1 | 10.0 | 0.3 | 0.0 | 0.4 |
| 496.9 | A | 22.3 | 2.2 | 3.0 | 0.1 | 0.3 | 0.0 |
| 502.0 | A | 1.6 | 1.5 | 2.9 | 0.4 | 0.0 | 0.1 |
| 506.9 | A | 1.3 | 7.6 | 0.4 | 3.3 | 0.2 | 0.0 |
| 509.9 | A | 3.6 | 0.1 | 1.6 | 1.0 | 0.1 | 0.1 |
| 517.9 | A | 0.2 | 5.3 | 0.1 | 0.2 | 0.1 | 0.4 |
| 519.3 | A | 11.8 | 10.1 | 0.0 | 0.3 | 0.0 | 0.0 |
| 529.5 | A | 4.5 | 2.4 | 0.0 | 0.1 | 0.2 | 0.1 |
| 534.9 | A | 0.6 | 23.1 | 7.3 | 0.8 | 0.1 | 0.0 |
| 550.9 | A | 3.5 | 20.9 | 31.3 | 0.0 | 0.1 | 0.0 |
| 562.4 | A | 11.7 | 22.2 | 47.7 | 0.0 | 0.2 | 0.0 |
| 580.5 | A | 2.0 | 1.7 | 32.6 | 1.6 | 0.1 | 0.3 |
| 591.8 | A | 7.2 | 1.8 | 29.5 | 0.0 | 0.0 | 0.1 |
| 596.1 | A | 5.8 | 8.9 | 100.0 | 0.1 | 0.1 | 0.0 |
| 599.0 | A | 2.7 | 32.3 | 0.0 | 0.0 | 0.9 | 0.0 |
| 604.3 | A | 2.9 | 35.0 | 46.8 | 0.0 | 1.8 | 0.0 |
| 609.5 | A | 0.1 | 12.8 | 1.6 | 0.0 | 0.7 | 0.1 |
| 612.1 | A | 2.3 | 4.8 | 20.8 | 0.1 | 0.0 | 0.0 |
| 616.1 | A | 0.1 | 0.6 | 34.0 | 0.0 | 0.0 | 0.0 |
| 623.1 | A | 1.6 | 10.2 | 26.7 | 0.0 | 0.1 | 0.0 |
| 637.9 | A | 3.7 | 4.4 | 2.2 | 0.1 | 0.0 | 0.0 |
| 643.5 | A | 22.3 | 3.3 | 5.5 | 0.0 | 0.0 | 0.0 |
| 662.2 | A | 0.2 | 0.0 | 1.7 | 0.6 | 0.2 | 0.0 |
| 666.2 | A | 3.9 | 12.9 | 6.3 | 0.1 | 0.0 | 0.0 |
| 674.8 | A | 2.2 | 6.3 | 3.1 | 0.2 | 0.1 | 0.0 |
| 677.5 | A | 82.5 | 39.1 | 14.1 | 0.0 | 0.0 | 0.0 |
| 685.0 | A | 2.6 | 2.3 | 0.1 | 0.0 | 0.0 | 0.0 |
| 698.1 | A | 8.9 | 0.4 | 10.6 | 0.4 | 0.5 | 0.0 |
| 714.4 | A | 4.2 | 0.4 | 0.2 | 0.7 | 0.0 | 0.0 |
| 733.9 | A | 1.4 | 1.7 | 62.6 | 1.1 | 0.8 | 0.1 |
| 745.1 | A | 0.3 | 0.1 | 5.7 | 0.3 | 0.1 | 0.0 |
| 769.6 | A | 16.6 | 24.5 | 99.7 | 0.0 | 0.0 | 0.0 |

The polar modes' values are for transverse waves, and a geometry that makes a longitudinal or an oblique wave would shift them.

The Raman tensors are static ones, which hold for a laser well below the crystal's electronic transitions. On its k-mesh, r²SCAN+rVV10+U gives a gap of 1.23 eV and a smallest direct gap of 1.24 eV. The HSE06 run for the field gives a gap of 1.78 eV on its own mesh. The laser's 2.33 eV is above every gap calculated here, so the crystal is likely to absorb the light and scatter it resonantly.

These gaps are only a guide to where absorption starts, since semilocal functionals tend to make gaps too small, a k-mesh can miss the band edges, and excitons are left out. The modes' frequencies and symmetries don't depend on the laser, but the strengths are those of scattering far from resonance, and a spectrum measured with this laser may have different ones.

A band gap doesn't give the energies of any transitions within the d shell of Fe and the d shell of Mn, which can lie below it. One near the laser's energy could change the lines' strengths.

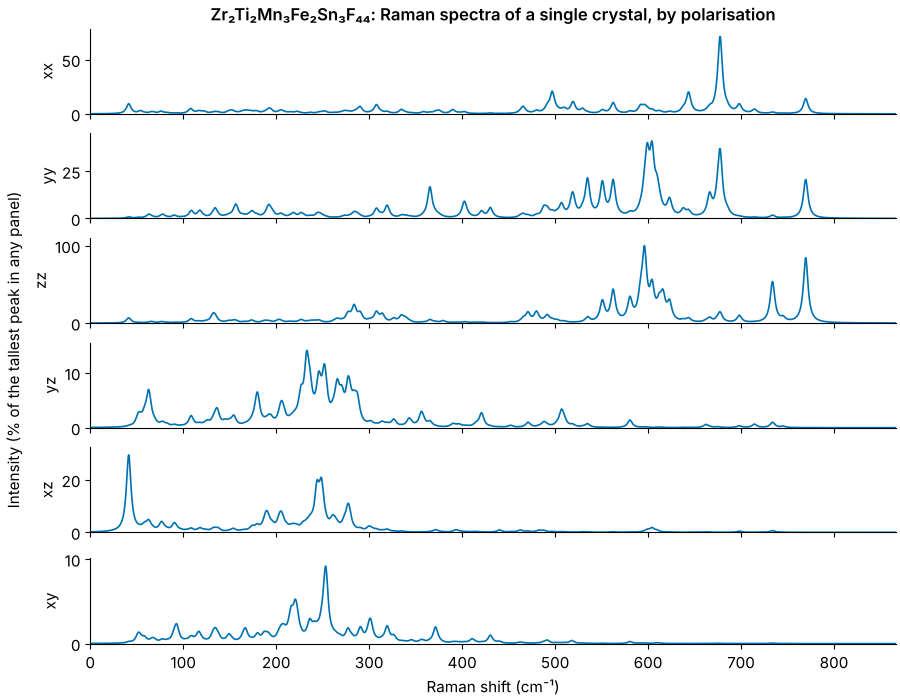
The Raman spectra of a single crystal of ordering F1-6 (P1) at 532 nm and 300 K, with resonance left out. Each panel's two letters are the Cartesian axes along which the incoming and the scattered light are polarised, and each has its own scale. Lines are drawn 6 cm⁻¹ wide.

## Ordering F1-1 (P1)

It stands for 21% of the polymorph at 300 K. Its modes are its own, so what follows isn't averaged with other orderings.

The modes are from r²SCAN+rVV10 with a Hubbard U of 3.79 eV on Fe and 5.39 eV on Mn, and the response to a field from HSE06, in our DFT code. The log of the vibrations tells of the spins and the U.

A single crystal shows a mode's Raman tensor entry by entry. With the laser polarised along i and the analyser along j, a line's area goes as the square of the entry ij, summed over a degenerate mode's partners, times (ν₀ − ν)⁴ (n + 1)/ν, as in a powder. The tensors are those calculated for the Raman spectrum, in the Cartesian axes of the relaxed cell, and are printed in its log.

The largest area is that of the mode at 597 cm⁻¹ (A) in the geometry zz, where the squared entry is 4.4290 Å⁴/amu. With that as 100, at 532 nm and 300 K, the areas are:

| cm⁻¹ | Symmetry | xx | yy | zz | yz | xz | xy |
| --- | --- | --- | --- | --- | --- | --- | --- |
| 40.1 | A | 10.6 | 1.5 | 6.1 | 0.1 | 40.5 | 0.2 |
| 51.4 | A | 0.6 | 0.0 | 0.1 | 0.0 | 0.2 | 0.8 |
| 52.9 | A | 2.1 | 0.4 | 0.1 | 4.2 | 0.2 | 0.1 |
| 60.2 | A | 0.2 | 0.0 | 0.1 | 2.1 | 2.4 | 0.9 |
| 62.5 | A | 0.2 | 1.1 | 0.1 | 5.9 | 1.9 | 0.0 |
| 65.2 | A | 0.8 | 1.2 | 2.3 | 0.0 | 0.2 | 0.5 |
| 66.0 | A | 0.1 | 1.0 | 0.8 | 0.1 | 0.4 | 0.3 |
| 68.9 | A | 0.4 | 0.0 | 0.0 | 0.2 | 0.3 | 0.3 |
| 75.2 | A | 0.2 | 0.3 | 0.4 | 0.6 | 0.2 | 0.0 |
| 75.8 | A | 1.2 | 0.9 | 0.2 | 0.0 | 2.3 | 0.0 |
| 78.4 | A | 0.2 | 1.9 | 0.7 | 0.6 | 0.9 | 0.3 |
| 83.4 | A | 0.9 | 0.1 | 0.8 | 0.3 | 1.0 | 0.0 |
| 89.6 | A | 0.1 | 2.6 | 0.7 | 0.4 | 1.5 | 1.2 |
| 91.2 | A | 1.7 | 0.3 | 0.3 | 0.1 | 0.4 | 0.6 |
| 93.1 | A | 0.0 | 0.0 | 0.1 | 0.0 | 1.8 | 1.4 |
| 98.1 | A | 0.0 | 0.7 | 1.4 | 0.1 | 0.4 | 0.0 |
| 100.7 | A | 0.7 | 0.0 | 0.5 | 0.1 | 0.5 | 0.4 |
| 106.5 | A | 6.9 | 2.0 | 5.0 | 1.4 | 0.1 | 0.1 |
| 109.9 | A | 0.3 | 4.6 | 1.4 | 0.3 | 1.0 | 0.5 |
| 113.2 | A | 0.4 | 0.3 | 0.0 | 0.5 | 0.2 | 0.0 |
| 116.1 | A | 3.5 | 0.2 | 1.0 | 0.4 | 0.2 | 0.8 |
| 117.7 | A | 1.3 | 3.2 | 0.1 | 0.3 | 1.2 | 0.1 |
| 121.3 | A | 1.1 | 0.1 | 0.4 | 0.7 | 1.2 | 0.4 |
| 121.9 | A | 0.4 | 0.1 | 0.0 | 1.9 | 0.1 | 0.1 |
| 124.4 | A | 0.3 | 2.0 | 2.9 | 0.0 | 0.0 | 0.0 |
| 130.1 | A | 0.6 | 1.6 | 0.0 | 0.1 | 0.3 | 0.0 |
| 130.8 | A | 1.4 | 3.8 | 17.1 | 0.0 | 0.2 | 0.1 |
| 134.9 | A | 0.0 | 1.8 | 0.5 | 5.7 | 1.4 | 1.2 |
| 136.6 | A | 0.0 | 0.0 | 0.4 | 0.4 | 1.2 | 0.1 |
| 139.0 | A | 0.1 | 1.6 | 0.2 | 0.3 | 0.3 | 0.7 |
| 141.6 | A | 0.0 | 0.6 | 0.0 | 0.2 | 0.1 | 0.3 |
| 146.8 | A | 3.8 | 1.6 | 2.3 | 0.0 | 0.4 | 0.5 |
| 147.3 | A | 0.0 | 0.1 | 0.8 | 0.3 | 0.0 | 1.5 |
| 151.8 | A | 0.2 | 0.9 | 1.3 | 0.2 | 0.0 | 0.0 |
| 153.3 | A | 0.0 | 1.2 | 0.6 | 0.4 | 0.8 | 0.0 |
| 154.5 | A | 0.0 | 1.2 | 1.9 | 0.5 | 0.2 | 0.1 |
| 157.2 | A | 1.1 | 3.8 | 3.0 | 0.6 | 0.0 | 0.3 |
| 159.4 | A | 0.1 | 0.7 | 0.4 | 0.2 | 0.2 | 0.1 |
| 162.2 | A | 0.2 | 2.9 | 0.2 | 1.5 | 0.1 | 0.3 |
| 164.2 | A | 0.0 | 1.0 | 0.3 | 0.2 | 0.8 | 1.4 |
| 165.3 | A | 4.8 | 0.6 | 0.0 | 0.0 | 0.0 | 0.2 |
| 169.4 | A | 1.5 | 0.4 | 0.3 | 0.5 | 0.2 | 0.1 |
| 173.3 | A | 1.0 | 0.6 | 1.6 | 0.1 | 0.3 | 0.8 |
| 174.1 | A | 0.0 | 3.2 | 2.0 | 0.7 | 1.2 | 0.1 |
| 178.1 | A | 3.2 | 0.0 | 0.2 | 6.6 | 0.3 | 0.2 |
| 178.8 | A | 0.0 | 0.3 | 0.0 | 0.5 | 1.7 | 0.0 |
| 182.2 | A | 0.4 | 0.6 | 1.7 | 0.5 | 0.3 | 0.4 |
| 184.6 | A | 1.1 | 0.6 | 0.3 | 0.0 | 0.4 | 0.3 |
| 186.0 | A | 0.1 | 0.1 | 0.3 | 0.1 | 1.4 | 0.1 |
| 188.3 | A | 0.7 | 1.2 | 0.1 | 0.1 | 4.6 | 0.0 |
| 190.2 | A | 0.1 | 3.9 | 0.0 | 0.3 | 0.0 | 0.3 |
| 191.3 | A | 0.1 | 1.7 | 0.0 | 1.1 | 0.3 | 0.6 |
| 192.0 | A | 0.5 | 2.5 | 0.3 | 0.2 | 0.0 | 0.2 |
| 193.0 | A | 2.8 | 0.0 | 0.6 | 0.7 | 0.3 | 0.2 |
| 194.9 | A | 0.9 | 2.0 | 2.8 | 0.1 | 0.6 | 0.2 |
| 199.5 | A | 0.1 | 0.3 | 0.7 | 0.0 | 1.5 | 0.1 |
| 202.5 | A | 0.4 | 0.0 | 4.9 | 0.1 | 0.0 | 0.2 |
| 204.1 | A | 0.2 | 0.3 | 0.3 | 1.0 | 6.4 | 0.1 |
| 204.6 | A | 0.4 | 0.0 | 0.1 | 0.3 | 6.2 | 0.1 |
| 206.1 | A | 0.5 | 0.6 | 0.1 | 3.1 | 0.1 | 1.0 |
| 207.6 | A | 1.1 | 3.5 | 0.0 | 0.1 | 0.1 | 0.2 |
| 210.4 | A | 0.0 | 0.0 | 0.4 | 2.1 | 0.7 | 2.1 |
| 213.6 | A | 3.1 | 0.5 | 1.2 | 0.4 | 0.9 | 3.7 |
| 214.6 | A | 0.4 | 0.0 | 0.1 | 1.8 | 0.9 | 0.4 |
| 221.0 | A | 0.1 | 0.3 | 0.0 | 0.2 | 0.0 | 1.5 |
| 221.6 | A | 0.0 | 2.9 | 2.0 | 0.0 | 1.4 | 0.0 |
| 223.0 | A | 0.8 | 0.0 | 0.2 | 1.6 | 0.0 | 1.5 |
| 226.9 | A | 0.4 | 1.2 | 2.3 | 4.5 | 0.1 | 0.0 |
| 230.0 | A | 0.4 | 0.0 | 0.0 | 3.3 | 4.0 | 0.2 |
| 230.8 | A | 0.0 | 0.2 | 0.3 | 4.9 | 0.0 | 0.3 |
| 233.0 | A | 1.7 | 0.3 | 2.0 | 9.9 | 0.2 | 0.5 |
| 236.3 | A | 0.6 | 0.0 | 0.0 | 0.0 | 3.1 | 1.1 |
| 237.0 | A | 0.0 | 0.0 | 2.8 | 1.3 | 0.1 | 0.0 |
| 240.5 | A | 0.0 | 0.8 | 0.9 | 1.6 | 1.0 | 2.3 |
| 243.0 | A | 0.7 | 1.7 | 2.2 | 0.7 | 10.6 | 0.2 |
| 244.9 | A | 0.0 | 0.3 | 0.0 | 3.6 | 1.2 | 0.0 |
| 246.4 | A | 0.1 | 1.5 | 0.0 | 0.7 | 12.9 | 0.2 |
| 248.8 | A | 1.6 | 1.3 | 1.0 | 1.2 | 12.5 | 0.6 |
| 250.0 | A | 2.5 | 1.6 | 0.2 | 6.0 | 1.5 | 1.3 |
| 252.1 | A | 0.2 | 0.1 | 0.0 | 0.1 | 0.0 | 1.9 |
| 253.0 | A | 0.3 | 0.8 | 0.1 | 2.0 | 0.1 | 8.0 |
| 256.9 | A | 0.7 | 0.9 | 1.8 | 1.7 | 5.2 | 0.2 |
| 259.4 | A | 0.2 | 0.2 | 1.0 | 0.0 | 0.1 | 0.2 |
| 260.7 | A | 0.1 | 0.0 | 0.0 | 1.2 | 0.4 | 0.2 |
| 263.7 | A | 0.1 | 0.6 | 0.0 | 9.9 | 0.0 | 0.1 |
| 264.5 | A | 0.1 | 0.0 | 0.0 | 0.1 | 2.6 | 0.1 |
| 268.9 | A | 0.0 | 0.3 | 5.9 | 3.6 | 0.5 | 0.1 |
| 271.1 | A | 0.0 | 0.1 | 7.8 | 0.6 | 2.1 | 0.0 |
| 271.3 | A | 1.3 | 0.0 | 0.0 | 0.6 | 1.5 | 0.2 |
| 275.0 | A | 2.2 | 0.0 | 6.3 | 8.3 | 0.8 | 0.5 |
| 277.1 | A | 0.4 | 0.0 | 4.5 | 0.1 | 8.8 | 0.3 |
| 279.6 | A | 0.7 | 0.1 | 3.0 | 0.0 | 1.5 | 0.3 |
| 283.3 | A | 0.3 | 1.5 | 7.6 | 0.1 | 0.1 | 0.1 |
| 286.1 | A | 0.1 | 1.9 | 6.9 | 7.2 | 0.0 | 0.9 |
| 288.7 | A | 1.1 | 0.1 | 8.5 | 0.5 | 0.0 | 0.2 |
| 290.0 | A | 8.7 | 1.4 | 6.9 | 0.9 | 1.4 | 0.3 |
| 296.5 | A | 0.4 | 0.0 | 0.8 | 0.4 | 2.3 | 0.1 |
| 299.3 | A | 1.0 | 0.6 | 3.3 | 0.7 | 0.0 | 2.7 |
| 302.3 | A | 0.8 | 0.6 | 0.1 | 0.0 | 0.3 | 0.0 |
| 305.9 | A | 6.7 | 3.4 | 10.5 | 0.6 | 0.6 | 0.0 |
| 311.6 | A | 0.1 | 0.0 | 2.8 | 0.1 | 1.0 | 1.9 |
| 317.8 | A | 0.5 | 0.7 | 1.8 | 0.3 | 0.3 | 0.2 |
| 320.7 | A | 1.3 | 5.8 | 6.2 | 2.2 | 1.2 | 2.8 |
| 323.7 | A | 0.2 | 0.5 | 0.7 | 0.9 | 0.0 | 0.1 |
| 330.6 | A | 1.6 | 0.1 | 0.0 | 1.9 | 0.2 | 0.2 |
| 336.6 | A | 1.1 | 5.2 | 19.0 | 1.1 | 0.2 | 0.1 |
| 338.6 | A | 0.0 | 0.1 | 0.1 | 0.0 | 0.0 | 0.0 |
| 341.1 | A | 0.0 | 0.0 | 1.7 | 0.9 | 0.0 | 0.0 |
| 343.1 | A | 0.6 | 0.0 | 0.5 | 0.2 | 0.0 | 1.0 |
| 346.8 | A | 1.2 | 0.6 | 0.2 | 0.6 | 0.1 | 0.0 |
| 355.7 | A | 1.9 | 0.4 | 1.9 | 1.8 | 0.0 | 0.2 |
| 364.9 | A | 0.4 | 22.9 | 5.2 | 1.1 | 0.1 | 0.3 |
| 373.6 | A | 0.7 | 4.8 | 0.0 | 0.0 | 0.6 | 2.1 |
| 376.2 | A | 1.0 | 0.0 | 0.4 | 0.0 | 0.6 | 0.1 |
| 384.6 | A | 0.0 | 0.0 | 2.5 | 0.2 | 0.7 | 1.0 |
| 387.6 | A | 0.0 | 0.0 | 0.8 | 0.8 | 0.4 | 0.0 |
| 394.5 | A | 0.2 | 0.3 | 0.1 | 0.2 | 0.2 | 0.6 |
| 396.7 | A | 0.5 | 3.2 | 0.4 | 0.0 | 0.1 | 0.3 |
| 398.9 | A | 0.3 | 8.0 | 0.1 | 0.3 | 0.0 | 0.0 |
| 407.6 | A | 2.1 | 7.3 | 3.6 | 0.0 | 0.5 | 2.1 |
| 411.8 | A | 0.8 | 0.1 | 0.2 | 0.8 | 0.1 | 1.0 |
| 412.7 | A | 0.8 | 2.7 | 0.1 | 0.2 | 0.1 | 0.4 |
| 416.1 | A | 0.1 | 0.4 | 0.1 | 3.4 | 0.2 | 0.2 |
| 426.3 | A | 0.5 | 1.9 | 0.1 | 1.0 | 1.0 | 0.1 |
| 429.5 | A | 0.1 | 3.9 | 0.0 | 0.0 | 0.0 | 0.6 |
| 437.5 | A | 0.0 | 0.2 | 0.2 | 0.1 | 0.6 | 0.1 |
| 445.9 | A | 0.2 | 0.1 | 0.1 | 0.0 | 0.4 | 0.0 |
| 456.2 | A | 0.1 | 0.6 | 0.3 | 0.2 | 0.2 | 0.1 |
| 464.8 | A | 5.2 | 0.5 | 17.9 | 0.0 | 0.0 | 0.0 |
| 474.1 | A | 3.0 | 2.0 | 0.3 | 2.4 | 0.8 | 0.3 |
| 477.7 | A | 0.5 | 2.2 | 0.1 | 0.0 | 1.5 | 0.0 |
| 480.1 | A | 2.1 | 0.0 | 22.7 | 0.0 | 0.1 | 0.0 |
| 487.3 | A | 0.0 | 3.7 | 0.6 | 0.7 | 0.1 | 0.0 |
| 492.8 | A | 4.9 | 0.9 | 0.1 | 0.1 | 0.4 | 0.0 |
| 497.4 | A | 0.5 | 9.7 | 0.6 | 0.0 | 0.1 | 0.1 |
| 501.7 | A | 8.4 | 0.5 | 1.1 | 2.5 | 0.2 | 0.0 |
| 506.3 | A | 0.1 | 3.9 | 0.7 | 1.0 | 0.1 | 0.1 |
| 507.5 | A | 15.6 | 0.7 | 1.8 | 1.0 | 0.0 | 0.0 |
| 514.5 | A | 8.0 | 29.3 | 5.2 | 0.7 | 0.2 | 0.4 |
| 516.8 | A | 3.4 | 26.9 | 3.4 | 0.2 | 0.1 | 0.0 |
| 530.3 | A | 6.0 | 2.1 | 0.2 | 0.2 | 0.2 | 0.0 |
| 535.2 | A | 0.0 | 16.1 | 2.9 | 1.0 | 0.0 | 0.1 |
| 548.9 | A | 6.3 | 30.5 | 50.6 | 0.0 | 0.1 | 0.0 |
| 561.0 | A | 15.5 | 41.9 | 71.6 | 0.0 | 0.1 | 0.0 |
| 578.9 | A | 0.2 | 9.2 | 12.7 | 2.5 | 0.1 | 0.2 |
| 593.4 | A | 10.0 | 6.1 | 60.0 | 0.0 | 0.2 | 0.0 |
| 597.0 | A | 5.1 | 30.9 | 100.0 | 0.0 | 0.0 | 0.2 |
| 598.7 | A | 0.1 | 47.9 | 2.0 | 0.0 | 0.0 | 0.1 |
| 602.8 | A | 0.1 | 1.6 | 14.2 | 0.0 | 3.7 | 0.0 |
| 605.0 | A | 2.2 | 3.2 | 1.2 | 0.1 | 0.3 | 0.1 |
| 613.4 | A | 0.4 | 0.9 | 34.5 | 0.3 | 0.0 | 0.2 |
| 615.6 | A | 0.8 | 6.9 | 12.1 | 0.1 | 0.1 | 0.0 |
| 621.8 | A | 0.6 | 17.1 | 37.8 | 0.0 | 0.1 | 0.0 |
| 637.6 | A | 6.8 | 5.0 | 3.7 | 0.0 | 0.0 | 0.0 |
| 640.5 | A | 17.2 | 8.4 | 6.9 | 0.0 | 0.1 | 0.1 |
| 653.5 | A | 0.3 | 9.8 | 1.4 | 0.0 | 0.0 | 0.0 |
| 661.0 | A | 0.4 | 0.1 | 0.8 | 0.7 | 0.2 | 0.0 |
| 672.9 | A | 1.5 | 0.0 | 0.0 | 0.2 | 0.1 | 0.0 |
| 676.8 | A | 98.9 | 52.2 | 12.3 | 0.0 | 0.0 | 0.0 |
| 682.9 | A | 0.0 | 0.5 | 0.3 | 0.0 | 0.0 | 0.0 |
| 704.1 | A | 5.3 | 0.2 | 10.9 | 0.5 | 0.4 | 0.0 |
| 714.5 | A | 3.3 | 0.9 | 3.5 | 1.0 | 0.0 | 0.0 |
| 734.9 | A | 1.1 | 3.5 | 81.7 | 0.8 | 0.8 | 0.0 |
| 750.6 | A | 0.6 | 0.4 | 7.2 | 0.2 | 0.1 | 0.0 |
| 774.6 | A | 16.6 | 24.2 | 99.9 | 0.0 | 0.0 | 0.0 |

The polar modes' values are for transverse waves, and a geometry that makes a longitudinal or an oblique wave would shift them.

The Raman tensors are static ones, which hold for a laser well below the crystal's electronic transitions. On its k-mesh, r²SCAN+rVV10+U gives a gap of 1.29 eV and a smallest direct gap of 1.30 eV. The HSE06 run for the field gives a gap of 1.90 eV on its own mesh. The laser's 2.33 eV is above every gap calculated here, so the crystal is likely to absorb the light and scatter it resonantly.

These gaps are only a guide to where absorption starts, since semilocal functionals tend to make gaps too small, a k-mesh can miss the band edges, and excitons are left out. The modes' frequencies and symmetries don't depend on the laser, but the strengths are those of scattering far from resonance, and a spectrum measured with this laser may have different ones.

A band gap doesn't give the energies of any transitions within the d shell of Fe and the d shell of Mn, which can lie below it. One near the laser's energy could change the lines' strengths.

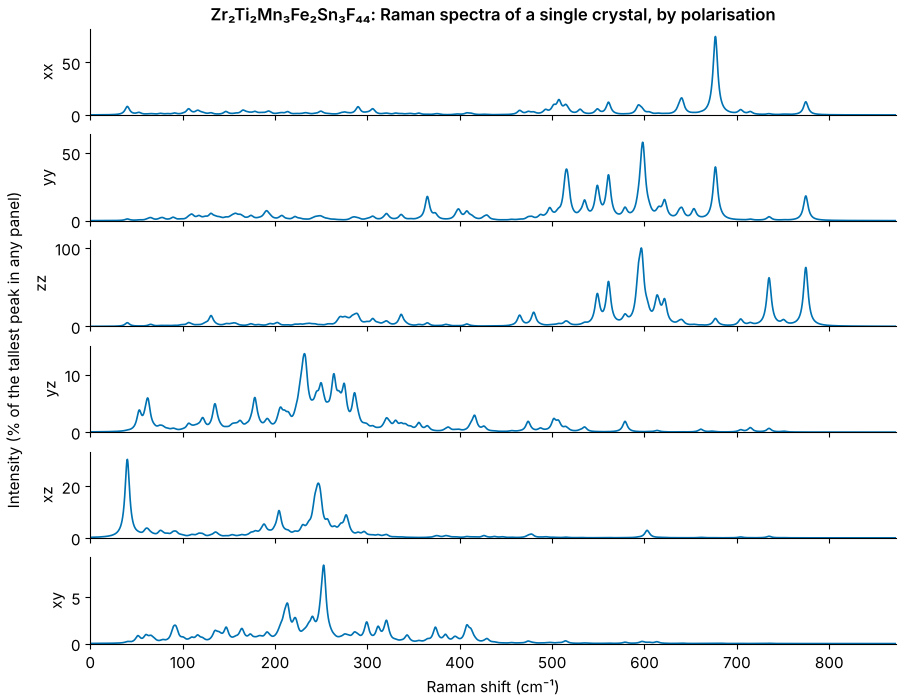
The Raman spectra of a single crystal of ordering F1-1 (P1) at 532 nm and 300 K, with resonance left out. Each panel's two letters are the Cartesian axes along which the incoming and the scattered light are polarised, and each has its own scale. Lines are drawn 6 cm⁻¹ wide.
